# Inelastic neutron scattering: MnAg2B12O21, polymorph S1

The nominal charges in MnAg2B12O21 are Mn +2, Ag +2, B +3 and O -2.

The phonons here are calculated in the learned interatomic potential that was used for the structure search.

A neutron that creates a phonon loses that phonon's energy, so the scattering at each momentum transfer Q maps the spectrum. For one mode of angular frequency ω and eigenvector e, the strength is |Σ b·exp(−Q·U·Q/2)·(Q·e)/√m|²·(n + 1)·ħ/(2ω). Σ runs over the primitive cell's N atoms, b is the natural element's coherent scattering length in pymatgen's table, U the atom's mean square displacement, m its mass and n the mode's occupation. The dynamical matrix is taken at Q with the atoms' positions in its phases, so e already holds the phase factor through which the atoms interfere. S(Q, E) is the sum of the strengths in an energy bin, averaged over the directions of Q, and divided by N and by the bin's width. Modes under 0.1 THz are left out.

## Polymorph S1

The phonons are the learned potential's, from a supercell of 3528 atoms. In each of 40 shells of Q, 0.25 1/Å thick, 100 vectors were drawn at random. The table gives S(Q, E) in thousandths of fm² per meV and atom, averaged over ranges of Q in 1/Å. Empty rows are skipped. Below the optical modes the scattering comes from few of the vectors, and is the least sure. Warming fills the low modes, but its thermal factor also weakens every one-phonon line, so the warm spectrum can lie under the cold one at high energies.

| Energy (meV) | 20 K, Q 0 to 2 | 20 K, Q 2 to 4 | 20 K, Q 4 to 6 | 20 K, Q 6 to 8 | 20 K, Q 8 to 10 | 300 K, Q 2 to 10 |
| --- | --- | --- | --- | --- | --- | --- |
| 0.0 to 2.6 | 1.3 | 12.9 | 55.6 | 62.3 | 119.0 | 364.9 |
| 2.6 to 5.2 | 2.1 | 14.4 | 50.4 | 71.8 | 122.1 | 228.3 |
| 5.2 to 7.8 | 3.5 | 23.0 | 68.4 | 102.2 | 170.2 | 210.9 |
| 7.8 to 10.4 | 4.7 | 24.5 | 80.6 | 112.5 | 187.7 | 185.0 |
| 10.4 to 13.0 | 5.8 | 25.8 | 67.9 | 108.2 | 165.1 | 131.4 |
| 13.0 to 15.6 | 3.3 | 16.7 | 47.4 | 72.5 | 113.3 | 79.4 |
| 15.6 to 18.2 | 4.1 | 21.4 | 60.0 | 92.8 | 138.5 | 82.9 |
| 18.2 to 20.8 | 0.9 | 4.3 | 14.9 | 21.6 | 34.0 | 19.1 |
| 20.8 to 23.4 | 1.5 | 8.1 | 28.4 | 34.9 | 61.5 | 33.0 |
| 23.4 to 26.0 | 1.6 | 9.2 | 28.0 | 42.6 | 64.1 | 33.6 |
| 26.0 to 28.5 | 2.0 | 11.0 | 28.8 | 48.8 | 71.5 | 35.0 |
| 28.5 to 31.1 | 1.2 | 6.5 | 18.1 | 29.6 | 43.8 | 20.8 |
| 31.1 to 33.7 | 1.7 | 6.6 | 20.8 | 30.1 | 51.6 | 21.6 |
| 33.7 to 36.3 | 1.5 | 9.4 | 28.7 | 47.5 | 67.9 | 29.3 |
| 36.3 to 38.9 | 1.5 | 9.3 | 30.2 | 49.5 | 72.7 | 30.4 |
| 38.9 to 41.5 | 1.5 | 10.3 | 33.6 | 51.6 | 77.6 | 33.0 |
| 41.5 to 44.1 | 0.6 | 3.6 | 12.1 | 18.2 | 30.8 | 12.9 |
| 44.1 to 46.7 | 0.4 | 2.5 | 8.8 | 13.0 | 20.3 | 9.0 |
| 46.7 to 49.3 | 0.3 | 2.7 | 8.5 | 13.0 | 22.1 | 9.4 |
| 49.3 to 51.9 | 0.6 | 4.9 | 13.2 | 21.2 | 32.3 | 14.8 |
| 51.9 to 54.5 | 0.2 | 1.5 | 4.1 | 7.3 | 12.1 | 5.0 |
| 54.5 to 57.1 | 0.4 | 3.7 | 11.7 | 19.4 | 31.8 | 12.8 |
| 57.1 to 59.7 | 0.2 | 2.0 | 7.9 | 12.4 | 18.6 | 7.6 |
| 59.7 to 62.3 | 0.4 | 2.0 | 9.3 | 13.5 | 22.7 | 8.8 |
| 62.3 to 64.9 | 0.6 | 3.8 | 18.8 | 24.8 | 43.5 | 16.8 |
| 64.9 to 67.5 | 0.3 | 1.5 | 8.2 | 8.9 | 17.3 | 6.4 |
| 67.5 to 70.1 | 0.1 | 1.2 | 7.5 | 9.2 | 19.3 | 6.5 |
| 70.1 to 72.7 | 0.3 | 1.6 | 10.0 | 11.9 | 21.2 | 7.9 |
| 72.7 to 75.3 | 0.2 | 1.7 | 11.6 | 13.4 | 24.1 | 8.8 |
| 75.3 to 77.9 | 0.4 | 3.0 | 14.7 | 19.6 | 33.6 | 12.3 |
| 77.9 to 80.5 | 0.7 | 6.9 | 21.8 | 33.8 | 52.6 | 18.8 |
| 80.5 to 83.0 | 0.7 | 5.8 | 18.1 | 29.6 | 45.2 | 16.4 |
| 83.0 to 85.6 | 0.5 | 2.9 | 9.3 | 16.3 | 25.3 | 9.0 |
| 85.6 to 88.2 | 1.0 | 4.5 | 16.2 | 26.5 | 40.8 | 15.6 |
| 88.2 to 90.8 | 0.8 | 2.8 | 8.0 | 15.6 | 21.9 | 8.5 |
| 90.8 to 93.4 | 0.4 | 1.4 | 4.4 | 8.4 | 12.0 | 4.5 |
| 93.4 to 96.0 | 0.3 | 2.5 | 5.7 | 11.5 | 15.3 | 6.2 |
| 96.0 to 98.6 | 0.2 | 0.6 | 2.5 | 3.7 | 6.2 | 2.3 |
| 98.6 to 101.2 | 0.3 | 1.9 | 4.9 | 8.7 | 12.0 | 4.9 |
| 101.2 to 103.8 | 0.4 | 2.7 | 5.9 | 12.9 | 17.0 | 6.8 |
| 103.8 to 106.4 | 0.4 | 2.0 | 5.5 | 11.7 | 14.5 | 5.9 |
| 106.4 to 109.0 | 0.6 | 2.8 | 7.5 | 14.4 | 20.0 | 7.8 |
| 109.0 to 111.6 | 0.5 | 2.4 | 7.4 | 15.4 | 19.5 | 7.6 |
| 111.6 to 114.2 | 0.1 | 0.7 | 1.5 | 2.9 | 4.2 | 1.6 |
| 119.4 to 122.0 | 0.3 | 2.0 | 4.9 | 10.4 | 13.4 | 5.4 |
| 122.0 to 124.6 | 0.3 | 2.5 | 4.7 | 10.8 | 14.8 | 5.8 |
| 124.6 to 127.2 | 0.2 | 1.2 | 2.8 | 5.6 | 7.6 | 3.1 |
| 127.2 to 129.8 | 0.3 | 1.5 | 2.9 | 6.8 | 9.4 | 3.6 |
| 129.8 to 132.4 | 0.3 | 1.1 | 2.6 | 5.7 | 7.5 | 2.9 |
| 132.4 to 135.0 | 0.1 | 0.7 | 1.4 | 3.2 | 3.9 | 1.6 |
| 135.0 to 137.5 | 0.2 | 1.2 | 2.4 | 5.5 | 6.9 | 2.8 |
| 137.5 to 140.1 | 0.2 | 2.4 | 3.6 | 9.5 | 12.5 | 4.8 |
| 140.1 to 142.7 | 0.0 | 0.2 | 0.2 | 0.8 | 0.7 | 0.3 |
| 142.7 to 145.3 | 0.2 | 2.8 | 4.2 | 11.0 | 13.9 | 5.5 |
| 145.3 to 147.9 | 0.1 | 1.5 | 2.1 | 6.0 | 8.1 | 3.1 |
| 147.9 to 150.5 | 0.2 | 1.7 | 2.1 | 5.7 | 7.1 | 2.9 |
| 150.5 to 153.1 | 0.2 | 1.5 | 1.8 | 5.6 | 7.6 | 2.8 |
| 153.1 to 155.7 | 0.2 | 1.0 | 1.7 | 4.7 | 5.8 | 2.3 |
| 155.7 to 158.3 | 0.1 | 0.5 | 0.8 | 2.4 | 2.8 | 1.1 |
| 158.3 to 160.9 | 0.0 | 0.1 | 0.2 | 0.5 | 0.7 | 0.2 |
| 160.9 to 163.5 | 0.0 | 0.0 | 0.0 | 0.0 | 0.0 | 0.0 |
| 166.1 to 168.7 | 0.1 | 1.1 | 1.5 | 3.4 | 5.4 | 1.8 |
| 168.7 to 171.3 | 0.3 | 3.0 | 4.4 | 9.8 | 14.1 | 5.0 |
| 171.3 to 173.9 | 0.2 | 1.6 | 2.5 | 6.1 | 9.1 | 3.1 |
| 173.9 to 176.5 | 0.2 | 1.7 | 2.5 | 6.2 | 8.3 | 3.0 |
| 176.5 to 179.1 | 0.2 | 2.8 | 3.5 | 9.1 | 12.9 | 4.6 |
| 179.1 to 181.7 | 0.1 | 2.1 | 2.7 | 6.5 | 9.6 | 3.3 |
| 181.7 to 184.3 | 0.0 | 0.3 | 0.3 | 0.9 | 1.1 | 0.4 |
| 184.3 to 186.9 | 0.2 | 3.4 | 3.2 | 10.2 | 13.4 | 4.8 |
| 186.9 to 189.5 | 0.0 | 1.1 | 1.0 | 3.0 | 4.3 | 1.5 |
| 189.5 to 192.0 | 0.0 | 0.0 | 0.0 | 0.1 | 0.1 | 0.0 |

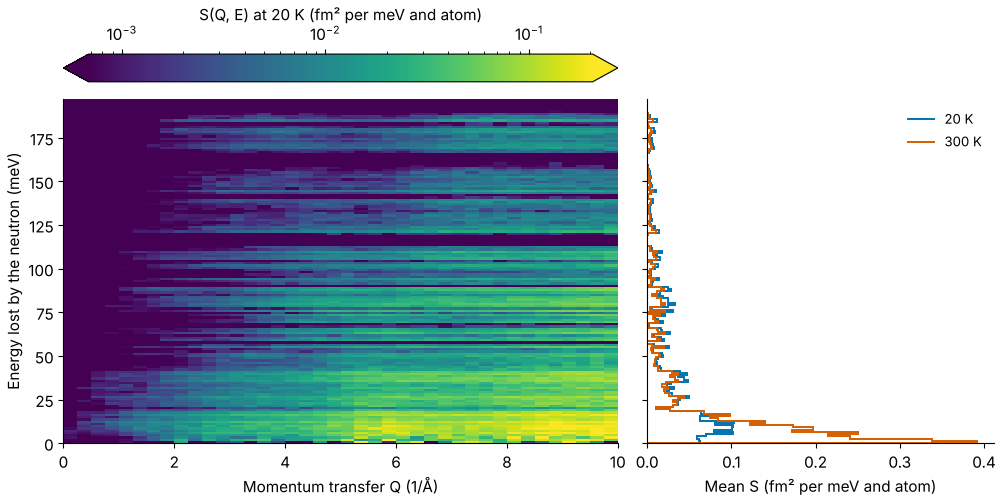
The coherent one-phonon scattering by a powder of S1 at 20 K (left, on a logarithmic scale), and its mean over Q from 2 to 10 1/Å at two temperatures (right). The speckle comes from sampling 100 vectors in each shell of Q.

These are the peaks of the mean spectrum at 20 K. A peak is a bin, 1.30 meV wide, that stands over three combined standard errors above the dip between it and any higher one. The search starts after the first bin that lies wholly above 0.1 THz, and at most the ten highest are listed.

| Energy (meV) | THz | S (fm² per meV and atom) | Standard error of S over ten batches of directions |
| --- | --- | --- | --- |
| 5.8 | 1.41 | 0.1024 | ±0.0033 |
| 9.7 | 2.35 | 0.1018 | ±0.0022 |
| 12.3 | 2.98 | 0.1029 | ±0.0025 |
| 16.2 | 3.92 | 0.0925 | ±0.0028 |
| 26.6 | 6.43 | 0.0501 | ±0.0012 |
| 31.8 | 7.69 | 0.0314 | ±0.0007 |
| 35.7 | 8.63 | 0.0479 | ±0.0012 |
| 39.6 | 9.57 | 0.0477 | ±0.0008 |
| 75.9 | 18.36 | 0.0302 | ±0.0008 |
| 79.8 | 19.30 | 0.0325 | ±0.0008 |

## Limits

As a test, six supercells were drawn from the harmonic phonons' own distribution of displacements, with zero-point motion. This is the rms force that the harmonic constants miss in them, as a share of the whole, at the first of 100, 300 and 600 K where it passes 40%. The test's supercell is smaller than the phonons', and has harmonic constants of its own. A large share need not shift an element's mean frequency much.

| T (K) | All atoms of S1 | B | O | Mn | Ag |
| --- | --- | --- | --- | --- | --- |
| 600 | 31% | 28% | 33% | 28% | 50% |

The bars cover the sampling alone. Incoherent scattering, absorption, scattering by several phonons and the modes' widths are left out, as is which Q and E an instrument can reach. With the force constants interpolated between the supercell's own wave vectors, S1 has imaginary modes down to 0.30i THz, which are left out of any sum that meets them. At q = (0, 1/2, 0) in the conventional cell's reciprocal axes, interpolation gives 0.21i THz, and a supercell that holds that wave vector gives 0.22i THz. So the potential has a weak instability there, and values that hang on the lowest modes are unsure. For Ag in S1 50% of the rms force isn't harmonic at 600 K, so that element's motion is rough from there. No separate long-range electric term is added to the phonons, so the splitting of longitudinal from transverse optical modes is missing at Γ and rough near it. Neutrons are strongly absorbed by natural B, and that absorption is left out. The potential has no spins, and magnetic scattering is left out.
